# The search for the structures of Rb9Ca5Sn4H27

The nominal charges in Rb9Ca5Sn4H27 are Rb +1, Ca +2, Sn +2 and H -1. A search relaxed 34835 starts, in cells of up to 45 atoms, and found 4428 distinct states, numbered from the lowest. These energies come from a learned interatomic potential, not from DFT, and are for static structures at zero pressure. They are in meV per atom above the lowest state. A structure is given by its space group, its conventional cell in Å and degrees, and one atom of each site, with its Wyckoff position and fractional coordinates. Wave vectors and meshes refer to the primitive cell that was calculated, which isn't always the one printed. An atom's neighbours are those within 1.2 times the distance of its nearest, with each distance scaled by the two atoms' covalent radii, and any within the sum of those radii.

## The course of the search

Of the states, 216 lie within 5 meV/atom of the lowest, 597 within 10, 2227 within 25, 3610 within 50 and 4418 within 100. After the first search, 3 more lineages each began from starts of their own, and then all were merged. Before the merger the first search ended at +9.0 meV/atom, and the others at +0.9, +0.2 and +2.6. No start reached the lowest state directly: it came from changing or reordering another. Within 50 meV/atom of it, starts reached 3587 states, 2843 of them only once and 208 twice. By the Chao1 estimate about 19330 more in that range were missed.

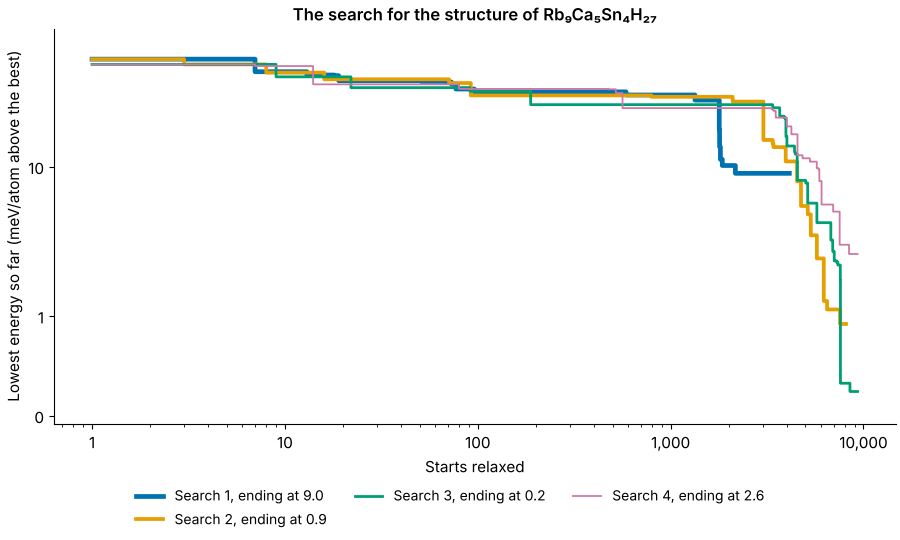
The lowest energy against the number of starts in 4 independent searches, which ended at 9.0, 0.9, 0.2 and 2.6 meV/atom above the lowest state. They were then merged, and 3,960 more starts, not shown, lowered it by 0.2 meV/atom. The energy axis is linear up to 1 meV/atom and logarithmic above.

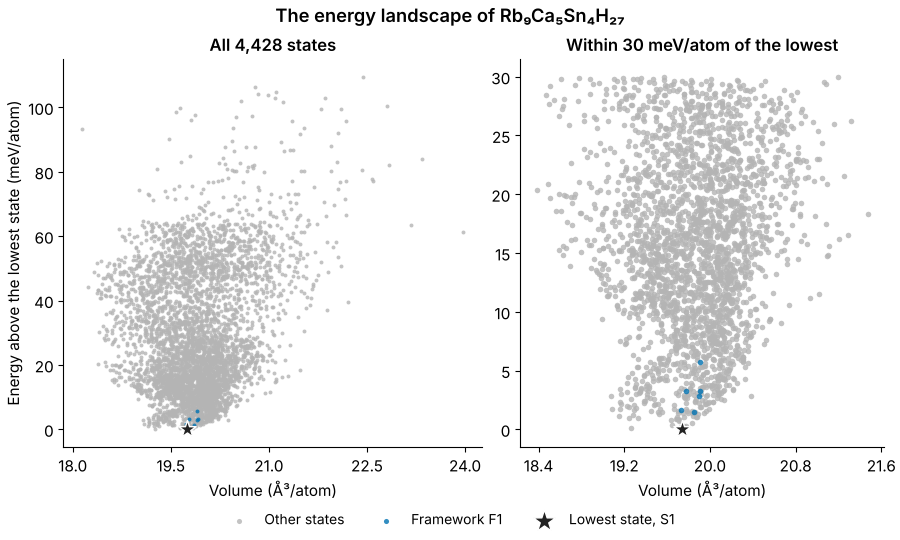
The energy and volume of the 4,428 states that the search relaxed fully, of which 2,576 lie within 30 meV/atom of the lowest. The lowest, S1, has space group P1 and 19.74 Å³/atom. Only the lower starts were followed to the end, so high states are under-counted. A framework's colour marks any state that loosely matches its geometry, in a cell of any size.

## The low-lying structures

S1, with 45 atoms in the cell that was calculated:
P1; a 5.940, b 9.176, c 17.551, α 78.0, β 89.3, γ 72.0
Rb 0.945 0.146 0.828
Rb 0.207 0.653 0.033
Rb 0.910 0.254 0.073
Rb 0.492 0.063 0.183
Rb 0.730 0.630 0.173
Rb 0.740 0.625 0.866
Rb 0.312 0.354 0.513
Rb 0.978 0.044 0.534
Rb 0.716 0.648 0.610
Ca 0.576 0.937 0.409
Ca 0.939 0.207 0.297
Ca 0.330 0.400 0.285
Ca 0.094 0.780 0.329
Ca 0.690 0.547 0.403
Sn 0.425 0.302 0.943
Sn 0.517 0.963 0.984
Sn 0.327 0.463 0.731
Sn 0.164 0.794 0.736
H 0.022 0.245 0.645
H 0.118 0.333 0.921
H 0.385 0.764 0.425
H 0.743 0.933 0.059
H 0.456 0.811 0.727
H 0.567 0.084 0.646
H 0.038 0.444 0.750
H 0.367 0.306 0.044
H 0.766 0.572 0.028
H 0.322 0.146 0.335
H 0.116 0.333 0.200
H 0.741 0.913 0.916
H 0.652 0.298 0.378
H 0.115 0.171 0.664
H 0.966 0.441 0.327
H 0.631 0.323 0.210
H 0.213 0.658 0.218
H 0.794 0.391 0.522
H 0.567 0.152 0.664
H 0.335 0.545 0.370
H 0.690 0.793 0.307
H 0.239 0.525 0.627
H 0.046 0.006 0.232
H 0.505 0.998 0.524
H 0.883 0.701 0.446
H 0.910 0.991 0.380
H 0.193 0.764 0.841
Rb has 6 to 10 H at 2.71–3.51 Å (uncounted ones from 3.39); Ca has 6 or 7 H at 2.16–2.52 Å; Sn has 2 H at 1.79–1.83 Å; H–H contacts of 0.75 Å.
Volume 19.74 Å³/atom. Energy 0.0 meV/atom.
By those neighbours, the Rb polyhedra share corners, edges and faces with one another and form sheets; the Ca polyhedra share corners, edges and faces with one another and form sheets; no two Sn share an anion. All the bonds between cations and anions together form a three-dimensional network.

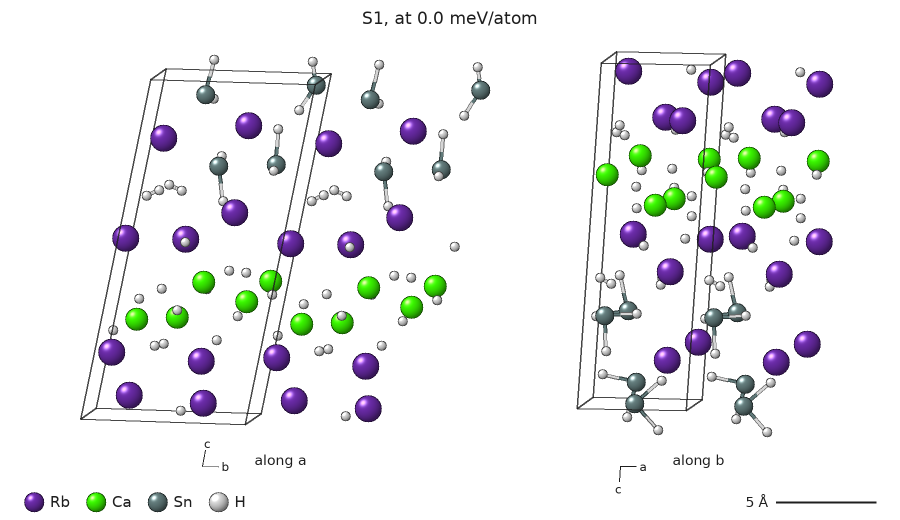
S1, at 0.0 meV/atom, seen along a (left) and along b (right), with its conventional cell outlined. The bonds of Rb and Ca are left out.

S2, with 45 atoms in the cell that was calculated:
P1; a 6.656, b 10.049, c 13.699, α 104.2, β 96.9, γ 98.6
Rb 0.011 0.191 0.868
Rb 0.813 0.356 0.154
Rb 0.259 0.540 0.713
Rb 0.050 0.164 0.501
Rb 0.406 0.028 0.998
Rb 0.566 0.391 0.438
Rb 0.360 0.507 0.151
Rb 0.468 0.947 0.592
Rb 0.858 0.779 0.074
Ca 0.634 0.053 0.263
Ca 0.762 0.779 0.363
Ca 0.269 0.864 0.313
Ca 0.142 0.156 0.224
Ca 0.122 0.572 0.396
Sn 0.965 0.806 0.653
Sn 0.701 0.333 0.701
Sn 0.703 0.831 0.809
Sn 0.578 0.410 0.901
H 0.044 0.658 0.236
H 0.202 0.396 0.285
H 0.270 0.949 0.169
H 0.889 0.232 0.330
H 0.203 0.463 0.513
H 0.656 0.486 0.668
H 0.595 0.244 0.924
H 0.837 0.473 0.969
H 0.136 0.227 0.072
H 0.762 0.779 0.547
H 0.032 0.990 0.657
H 0.376 0.712 0.002
H 0.797 0.053 0.130
H 0.484 0.215 0.208
H 0.345 0.108 0.358
H 0.444 0.245 0.642
H 0.027 0.615 0.886
H 0.926 0.914 0.905
H 0.784 0.556 0.347
H 0.623 0.971 0.411
H 0.423 0.701 0.381
H 0.638 0.999 0.808
H 0.371 0.757 0.054
H 0.045 0.682 0.870
H 0.551 0.801 0.226
H 0.949 0.948 0.295
H 0.101 0.815 0.437
Rb has 4 to 11 H at 2.62–3.28 Å (uncounted ones from 3.21); Ca has 6 to 8 H at 2.20–2.73 Å; Sn has 2 H at 1.77–1.82 Å; H–H contacts of 0.75 Å.
Volume 19.27 Å³/atom. Energy +0.1 meV/atom.
By those neighbours, the Rb polyhedra share corners, edges and faces with one another and form a three-dimensional network; the Ca polyhedra share corners, edges and faces with one another and form sheets; no two Sn share an anion. All the bonds between cations and anions together form a three-dimensional network.

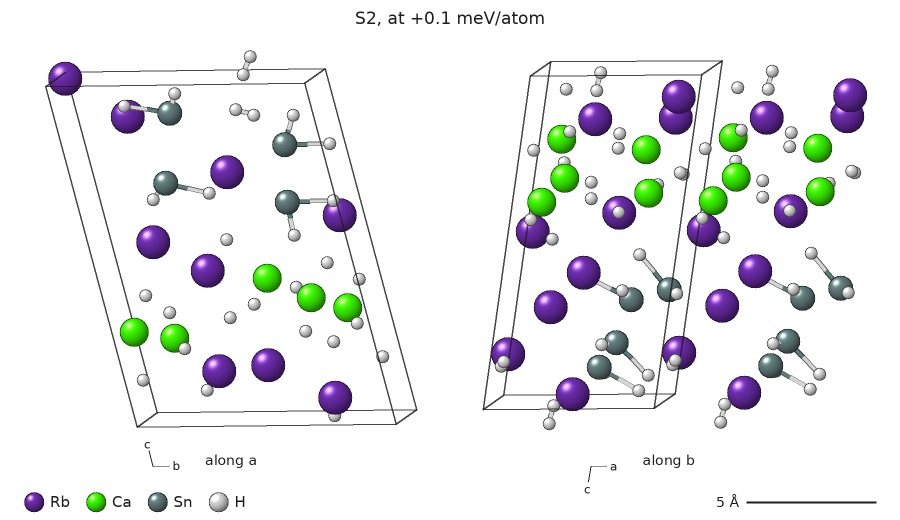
S2, at +0.1 meV/atom, seen along a (left) and along b (right), with its conventional cell outlined. The bonds of Rb and Ca are left out.

S3, with 45 atoms in the cell that was calculated:
P1; a 5.962, b 9.185, c 17.424, α 101.2, β 90.1, γ 108.1
Rb 0.628 0.313 0.478
Rb 0.804 0.633 0.967
Rb 0.103 0.234 0.930
Rb 0.516 0.048 0.821
Rb 0.277 0.612 0.826
Rb 0.282 0.599 0.135
Rb 0.075 0.126 0.177
Rb 0.911 0.922 0.466
Rb 0.268 0.636 0.388
Ca 0.397 0.952 0.597
Ca 0.066 0.189 0.706
Ca 0.674 0.379 0.714
Ca 0.879 0.769 0.675
Ca 0.285 0.556 0.594
Sn 0.594 0.279 0.062
Sn 0.489 0.939 0.018
Sn 0.655 0.454 0.276
Sn 0.889 0.770 0.257
H 0.965 0.197 0.374
H 0.901 0.305 0.083
H 0.449 0.975 0.473
H 0.264 0.915 0.942
H 0.648 0.826 0.300
H 0.561 0.009 0.230
H 0.918 0.399 0.264
H 0.649 0.289 0.961
H 0.246 0.552 0.975
H 0.685 0.123 0.676
H 0.897 0.322 0.803
H 0.266 0.888 0.085
H 0.372 0.224 0.623
H 0.871 0.127 0.351
H 0.040 0.416 0.668
H 0.378 0.310 0.792
H 0.791 0.637 0.782
H 0.087 0.708 0.554
H 0.579 0.093 0.230
H 0.191 0.396 0.479
H 0.624 0.528 0.632
H 0.742 0.539 0.380
H 0.964 0.992 0.776
H 0.589 0.770 0.577
H 0.288 0.783 0.694
H 0.046 0.972 0.623
H 0.775 0.756 0.159
Rb has 4 to 9 H at 2.72–3.46 Å (uncounted ones from 3.37); Ca has 6 or 7 H at 2.18–2.51 Å; Sn has 2 H at 1.79–1.84 Å; H–H contacts of 0.75 Å.
Volume 19.73 Å³/atom. Energy +0.2 meV/atom.
By those neighbours, the Rb polyhedra share corners, edges and faces with one another and form sheets; the Ca polyhedra share corners, edges and faces with one another and form sheets; no two Sn share an anion. All the bonds between cations and anions together form a three-dimensional network.

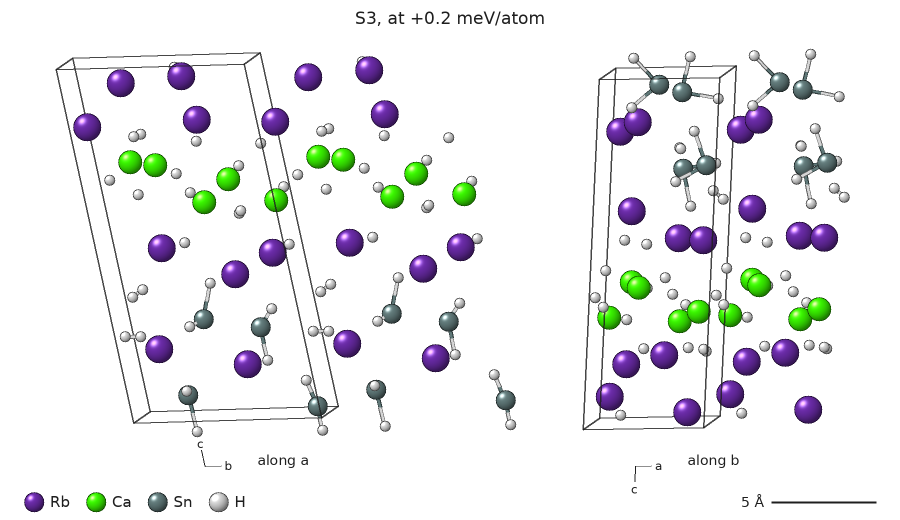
S3, at +0.2 meV/atom, seen along a (left) and along b (right), with its conventional cell outlined. The bonds of Rb and Ca are left out.

S4, with 45 atoms in the cell that was calculated:
P1; a 5.959, b 9.191, c 17.512, α 78.2, β 89.9, γ 71.9
Rb 0.361 0.322 0.522
Rb 0.184 0.653 0.036
Rb 0.889 0.255 0.071
Rb 0.475 0.066 0.179
Rb 0.712 0.630 0.175
Rb 0.715 0.622 0.868
Rb 0.924 0.149 0.825
Rb 0.081 0.927 0.536
Rb 0.724 0.650 0.610
Ca 0.593 0.966 0.403
Ca 0.924 0.205 0.295
Ca 0.316 0.395 0.286
Ca 0.110 0.784 0.325
Ca 0.705 0.569 0.406
Sn 0.401 0.302 0.939
Sn 0.496 0.962 0.982
Sn 0.335 0.467 0.721
Sn 0.151 0.772 0.760
H 0.014 0.205 0.632
H 0.093 0.332 0.918
H 0.538 0.987 0.526
H 0.718 0.933 0.059
H 0.341 0.844 0.694
H 0.444 0.023 0.768
H 0.065 0.423 0.739
H 0.346 0.310 0.040
H 0.742 0.573 0.027
H 0.306 0.138 0.323
H 0.092 0.340 0.197
H 0.723 0.910 0.917
H 0.617 0.239 0.377
H 0.107 0.133 0.655
H 0.950 0.431 0.332
H 0.612 0.328 0.208
H 0.198 0.654 0.218
H 0.798 0.408 0.522
H 0.438 0.106 0.766
H 0.366 0.542 0.368
H 0.702 0.798 0.306
H 0.240 0.549 0.618
H 0.027 0.009 0.224
H 0.400 0.783 0.423
H 0.902 0.721 0.445
H 0.943 0.986 0.377
H 0.908 0.851 0.688
Rb has 3 to 10 H at 2.72–3.38 Å (uncounted ones from 3.46); Ca has 6 or 7 H at 2.18–2.51 Å; Sn has 2 H at 1.78–1.83 Å; H–H contacts of 0.75 Å.
Volume 19.78 Å³/atom. Energy +0.2 meV/atom.
By those neighbours, the Rb polyhedra share corners, edges and faces with one another and form sheets; the Ca polyhedra share corners, edges and faces with one another and form sheets; no two Sn share an anion. All the bonds between cations and anions together form a three-dimensional network.

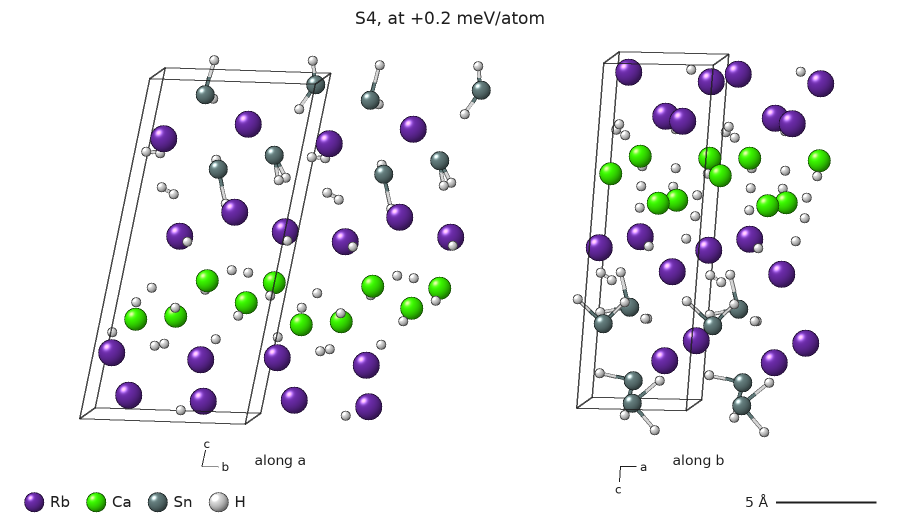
S4, at +0.2 meV/atom, seen along a (left) and along b (right), with its conventional cell outlined. The bonds of Rb and Ca are left out.

S5, with 45 atoms in the cell that was calculated:
P1; a 5.957, b 9.155, c 17.516, α 102.0, β 90.2, γ 107.5
Rb 0.633 0.309 0.471
Rb 0.803 0.639 0.956
Rb 0.108 0.247 0.924
Rb 0.522 0.056 0.816
Rb 0.277 0.623 0.820
Rb 0.278 0.616 0.127
Rb 0.080 0.143 0.169
Rb 0.907 0.915 0.460
Rb 0.268 0.637 0.384
Ca 0.399 0.955 0.593
Ca 0.069 0.196 0.701
Ca 0.675 0.385 0.709
Ca 0.883 0.774 0.669
Ca 0.289 0.558 0.589
Sn 0.601 0.296 0.056
Sn 0.506 0.956 0.013
Sn 0.661 0.459 0.270
Sn 0.838 0.768 0.236
H 0.997 0.197 0.363
H 0.908 0.326 0.076
H 0.451 0.974 0.470
H 0.272 0.930 0.940
H 0.643 0.836 0.302
H 0.469 0.123 0.302
H 0.936 0.419 0.252
H 0.653 0.301 0.954
H 0.250 0.566 0.968
H 0.687 0.128 0.672
H 0.900 0.333 0.798
H 0.297 0.910 0.084
H 0.373 0.230 0.618
H 0.908 0.125 0.339
H 0.042 0.423 0.663
H 0.382 0.320 0.787
H 0.789 0.645 0.776
H 0.198 0.398 0.473
H 0.424 0.047 0.315
H 0.631 0.531 0.625
H 0.291 0.788 0.689
H 0.752 0.536 0.374
H 0.971 0.000 0.771
H 0.591 0.771 0.572
H 0.091 0.710 0.550
H 0.048 0.976 0.618
H 0.074 0.838 0.310
Rb has 3 to 10 H at 2.72–3.38 Å (uncounted ones from 3.38); Ca has 6 or 7 H at 2.19–2.51 Å; Sn has 2 H at 1.78–1.83 Å; H–H contacts of 0.75 Å.
Volume 19.76 Å³/atom. Energy +0.3 meV/atom.
By those neighbours, the Rb polyhedra share corners, edges and faces with one another and form sheets; the Ca polyhedra share corners, edges and faces with one another and form sheets; no two Sn share an anion. All the bonds between cations and anions together form a three-dimensional network.

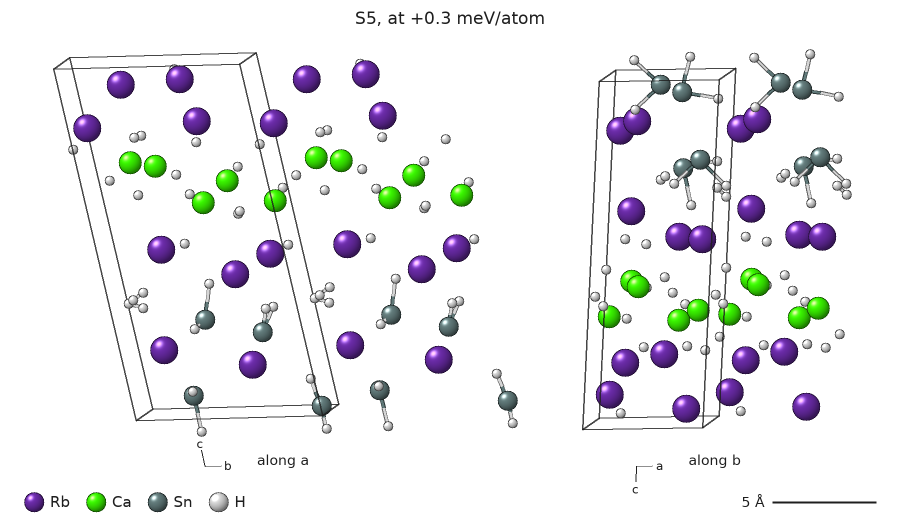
S5, at +0.3 meV/atom, seen along a (left) and along b (right), with its conventional cell outlined. The bonds of Rb and Ca are left out.

S6, with 45 atoms in the cell that was calculated:
P1; a 5.953, b 9.165, c 17.494, α 101.8, β 90.1, γ 108.4
Rb 0.640 0.326 0.480
Rb 0.802 0.635 0.967
Rb 0.096 0.235 0.930
Rb 0.507 0.045 0.820
Rb 0.272 0.611 0.826
Rb 0.282 0.606 0.137
Rb 0.068 0.129 0.175
Rb 0.962 0.999 0.469
Rb 0.278 0.642 0.391
Ca 0.393 0.941 0.595
Ca 0.058 0.184 0.706
Ca 0.666 0.375 0.714
Ca 0.875 0.763 0.672
Ca 0.279 0.545 0.594
Sn 0.588 0.283 0.061
Sn 0.484 0.942 0.018
Sn 0.661 0.456 0.274
Sn 0.888 0.780 0.263
H 0.932 0.209 0.360
H 0.896 0.311 0.082
H 0.461 0.984 0.476
H 0.263 0.912 0.941
H 0.636 0.831 0.301
H 0.551 0.006 0.224
H 0.930 0.408 0.259
H 0.641 0.289 0.959
H 0.244 0.555 0.975
H 0.675 0.118 0.675
H 0.890 0.319 0.803
H 0.256 0.890 0.083
H 0.358 0.224 0.621
H 0.833 0.136 0.340
H 0.030 0.409 0.668
H 0.372 0.307 0.792
H 0.785 0.634 0.781
H 0.173 0.373 0.480
H 0.566 0.090 0.223
H 0.621 0.521 0.631
H 0.284 0.776 0.693
H 0.751 0.532 0.379
H 0.954 0.987 0.774
H 0.582 0.758 0.574
H 0.083 0.694 0.554
H 0.045 0.966 0.622
H 0.787 0.766 0.164
Rb has 4 to 9 H at 2.72–3.47 Å (uncounted ones from 3.38); Ca has 6 or 7 H at 2.18–2.61 Å; Sn has 2 H at 1.79–1.83 Å; H–H contacts of 0.75 Å.
Volume 19.65 Å³/atom. Energy +0.3 meV/atom.
By those neighbours, the Rb polyhedra share corners, edges and faces with one another and form sheets; the Ca polyhedra share corners, edges and faces with one another and form sheets; no two Sn share an anion. All the bonds between cations and anions together form a three-dimensional network.

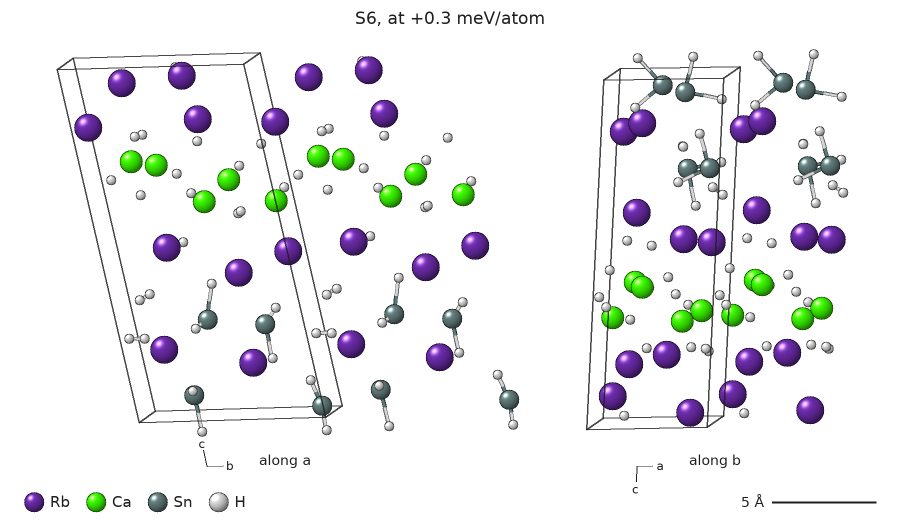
S6, at +0.3 meV/atom, seen along a (left) and along b (right), with its conventional cell outlined. The bonds of Rb and Ca are left out.

S7, with 45 atoms in the cell that was calculated:
P1; a 5.900, b 9.235, c 17.740, α 77.6, β 89.9, γ 71.4
Rb 0.378 0.327 0.515
Rb 0.260 0.626 0.035
Rb 0.960 0.239 0.076
Rb 0.553 0.043 0.188
Rb 0.776 0.604 0.178
Rb 0.771 0.612 0.866
Rb 0.014 0.110 0.826
Rb 0.039 0.021 0.533
Rb 0.769 0.614 0.611
Ca 0.636 0.909 0.411
Ca 0.996 0.182 0.300
Ca 0.385 0.376 0.288
Ca 0.151 0.756 0.330
Ca 0.752 0.520 0.405
Sn 0.418 0.277 0.941
Sn 0.598 0.937 0.001
Sn 0.378 0.427 0.735
Sn 0.183 0.760 0.730
H 0.250 0.173 0.666
H 0.711 0.293 0.929
H 0.562 0.976 0.524
H 0.845 0.892 0.942
H 0.475 0.779 0.717
H 0.624 0.964 0.774
H 0.089 0.399 0.742
H 0.444 0.293 0.042
H 0.795 0.553 0.028
H 0.384 0.120 0.336
H 0.169 0.311 0.202
H 0.413 0.888 0.938
H 0.712 0.272 0.381
H 0.296 0.087 0.667
H 0.023 0.413 0.330
H 0.684 0.303 0.213
H 0.256 0.635 0.220
H 0.862 0.361 0.523
H 0.597 0.979 0.813
H 0.395 0.521 0.371
H 0.743 0.768 0.310
H 0.321 0.487 0.630
H 0.098 0.984 0.233
H 0.445 0.736 0.427
H 0.947 0.672 0.447
H 0.967 0.965 0.380
H 0.215 0.747 0.832
Rb has 6 to 10 H at 2.69–3.42 Å (uncounted ones from 3.35); Ca has 6 or 7 H at 2.16–2.52 Å; Sn has 2 H at 1.78–1.83 Å; H–H contacts of 0.75 Å.
Volume 19.83 Å³/atom. Energy +0.5 meV/atom.
By those neighbours, the Rb polyhedra share corners, edges and faces with one another and form sheets; the Ca polyhedra share corners, edges and faces with one another and form sheets; no two Sn share an anion. All the bonds between cations and anions together form a three-dimensional network.

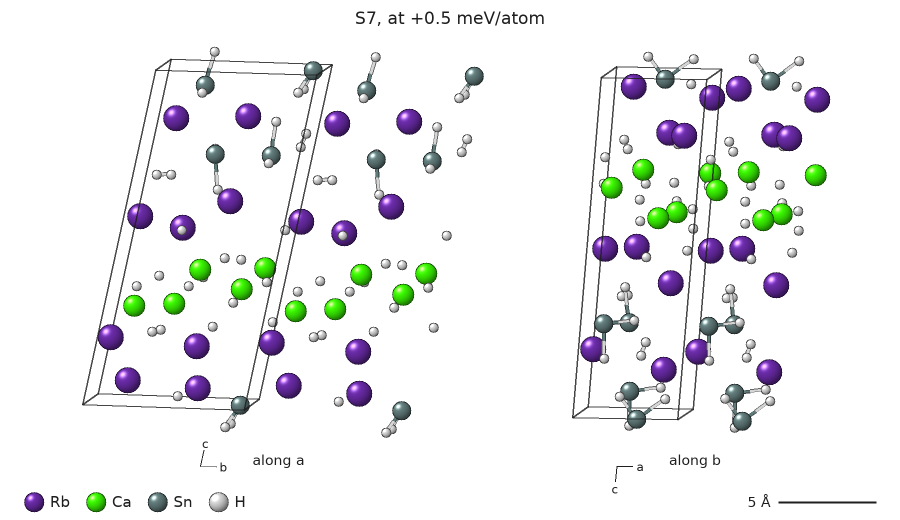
S7, at +0.5 meV/atom, seen along a (left) and along b (right), with its conventional cell outlined. The bonds of Rb and Ca are left out.

S8, with 45 atoms in the cell that was calculated:
P1; a 5.949, b 9.170, c 17.446, α 101.5, β 90.0, γ 107.6
Rb 0.636 0.313 0.472
Rb 0.792 0.641 0.956
Rb 0.102 0.241 0.922
Rb 0.516 0.053 0.819
Rb 0.274 0.621 0.820
Rb 0.276 0.607 0.126
Rb 0.081 0.152 0.177
Rb 0.907 0.913 0.458
Rb 0.273 0.642 0.383
Ca 0.398 0.955 0.592
Ca 0.067 0.193 0.700
Ca 0.673 0.383 0.709
Ca 0.880 0.772 0.668
Ca 0.287 0.558 0.588
Sn 0.603 0.295 0.053
Sn 0.446 0.953 0.028
Sn 0.666 0.462 0.269
Sn 0.845 0.769 0.232
H 0.994 0.197 0.365
H 0.903 0.307 0.075
H 0.454 0.976 0.468
H 0.628 0.916 0.948
H 0.647 0.838 0.296
H 0.469 0.129 0.305
H 0.942 0.423 0.252
H 0.662 0.305 0.952
H 0.255 0.560 0.966
H 0.684 0.126 0.672
H 0.899 0.329 0.797
H 0.211 0.933 0.957
H 0.373 0.228 0.617
H 0.903 0.126 0.341
H 0.038 0.419 0.661
H 0.378 0.317 0.787
H 0.790 0.642 0.776
H 0.201 0.401 0.471
H 0.422 0.053 0.317
H 0.627 0.531 0.626
H 0.289 0.786 0.688
H 0.756 0.540 0.374
H 0.970 0.997 0.770
H 0.590 0.771 0.571
H 0.089 0.710 0.548
H 0.046 0.975 0.617
H 0.077 0.840 0.308
Rb has 2 to 10 H at 2.72–3.29 Å (uncounted ones from 3.30); Ca has 6 or 7 H at 2.19–2.51 Å; Sn has 2 H at 1.79–1.83 Å; H–H contacts of 0.75 Å.
Volume 19.71 Å³/atom. Energy +0.7 meV/atom.
By those neighbours, the Rb polyhedra share corners, edges and faces with one another and form sheets; the Ca polyhedra share corners, edges and faces with one another and form sheets; no two Sn share an anion. All the bonds between cations and anions together form a three-dimensional network.

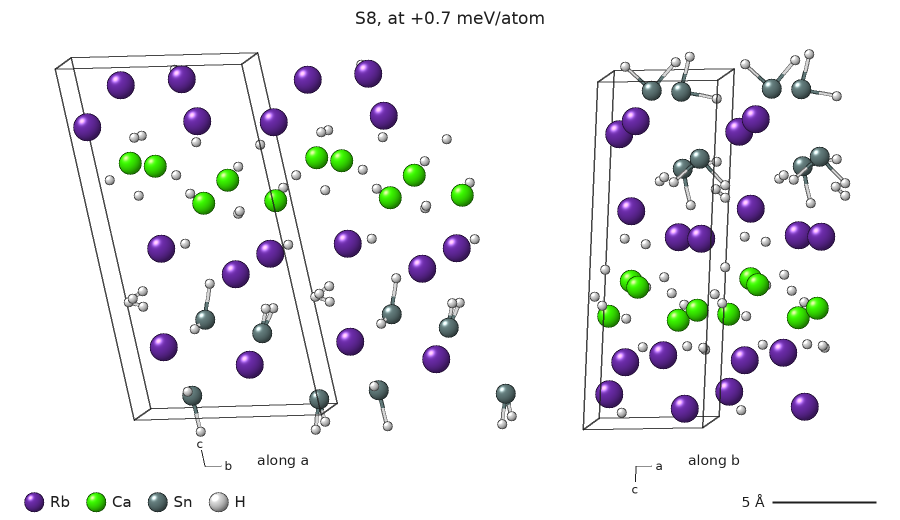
S8, at +0.7 meV/atom, seen along a (left) and along b (right), with its conventional cell outlined. The bonds of Rb and Ca are left out.

S9, with 45 atoms in the cell that was calculated:
P1; a 5.935, b 9.176, c 17.409, α 78.3, β 89.2, γ 72.4
Rb 0.411 0.292 0.531
Rb 0.255 0.623 0.040
Rb 0.931 0.228 0.076
Rb 0.511 0.038 0.182
Rb 0.762 0.602 0.180
Rb 0.775 0.589 0.870
Rb 0.016 0.114 0.829
Rb 0.114 0.917 0.542
Rb 0.752 0.620 0.616
Ca 0.638 0.931 0.407
Ca 0.959 0.175 0.299
Ca 0.354 0.364 0.293
Ca 0.208 0.760 0.334
Ca 0.753 0.534 0.412
Sn 0.435 0.275 0.941
Sn 0.644 0.935 0.988
Sn 0.317 0.438 0.736
Sn 0.231 0.757 0.750
H 0.051 0.184 0.632
H 0.128 0.288 0.931
H 0.596 0.957 0.532
H 0.430 0.895 0.057
H 0.132 0.741 0.849
H 0.669 0.042 0.695
H 0.634 0.393 0.738
H 0.405 0.284 0.043
H 0.774 0.545 0.031
H 0.343 0.099 0.328
H 0.136 0.308 0.202
H 0.502 0.888 0.911
H 0.652 0.201 0.382
H 0.136 0.112 0.657
H 0.987 0.395 0.337
H 0.650 0.303 0.213
H 0.231 0.624 0.229
H 0.860 0.373 0.528
H 0.602 0.120 0.704
H 0.412 0.506 0.379
H 0.608 0.769 0.311
H 0.302 0.520 0.629
H 0.034 0.978 0.230
H 0.460 0.737 0.450
H 0.950 0.695 0.432
H 0.997 0.956 0.385
H 0.937 0.800 0.710
Rb has 4 to 10 H at 2.72–3.41 Å (uncounted ones from 3.36); Ca has 6 or 7 H at 2.20–2.49 Å; Sn has 2 H at 1.78–1.85 Å; H–H contacts of 0.75 Å.
Volume 19.64 Å³/atom. Energy +0.8 meV/atom.
By those neighbours, the Rb polyhedra share corners, edges and faces with one another and form sheets; the Ca polyhedra share corners, edges and faces with one another and form sheets; no two Sn share an anion. All the bonds between cations and anions together form a three-dimensional network.

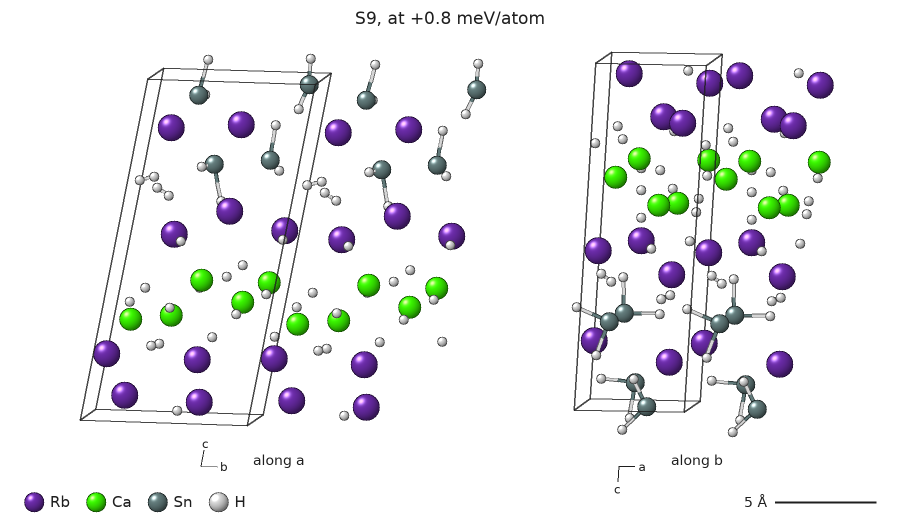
S9, at +0.8 meV/atom, seen along a (left) and along b (right), with its conventional cell outlined. The bonds of Rb and Ca are left out.

S10, with 45 atoms in the cell that was calculated:
P1; a 5.937, b 9.144, c 17.622, α 102.1, β 90.7, γ 107.9
Rb 0.522 0.342 0.481
Rb 0.647 0.646 0.955
Rb 0.958 0.247 0.922
Rb 0.369 0.058 0.817
Rb 0.127 0.631 0.823
Rb 0.142 0.620 0.129
Rb 0.937 0.154 0.172
Rb 0.836 0.019 0.464
Rb 0.145 0.646 0.389
Ca 0.264 0.933 0.590
Ca 0.913 0.203 0.701
Ca 0.520 0.395 0.712
Ca 0.753 0.774 0.668
Ca 0.151 0.538 0.594
Sn 0.465 0.307 0.052
Sn 0.310 0.964 0.027
Sn 0.532 0.461 0.266
Sn 0.713 0.780 0.244
H 0.812 0.216 0.349
H 0.767 0.318 0.072
H 0.329 0.994 0.476
H 0.067 0.937 0.958
H 0.496 0.842 0.300
H 0.244 0.079 0.338
H 0.812 0.430 0.247
H 0.518 0.311 0.951
H 0.112 0.569 0.968
H 0.526 0.139 0.664
H 0.743 0.332 0.798
H 0.487 0.925 0.947
H 0.192 0.290 0.620
H 0.715 0.143 0.328
H 0.883 0.437 0.671
H 0.228 0.322 0.788
H 0.641 0.654 0.778
H 0.043 0.381 0.474
H 0.282 0.155 0.325
H 0.510 0.537 0.626
H 0.162 0.788 0.690
H 0.624 0.523 0.370
H 0.815 0.002 0.766
H 0.455 0.757 0.570
H 0.956 0.694 0.552
H 0.930 0.985 0.618
H 0.926 0.847 0.326
Rb has 3 to 9 H at 2.72–3.46 Å (uncounted ones from 3.35); Ca has 6 or 7 H at 2.17–2.53 Å; Sn has 2 H at 1.78–1.82 Å; H–H contacts of 0.75 Å.
Volume 19.72 Å³/atom. Energy +0.8 meV/atom.
By those neighbours, the Rb polyhedra share corners, edges and faces with one another and form sheets; the Ca polyhedra share corners, edges and faces with one another and form sheets; no two Sn share an anion. All the bonds between cations and anions together form a three-dimensional network.

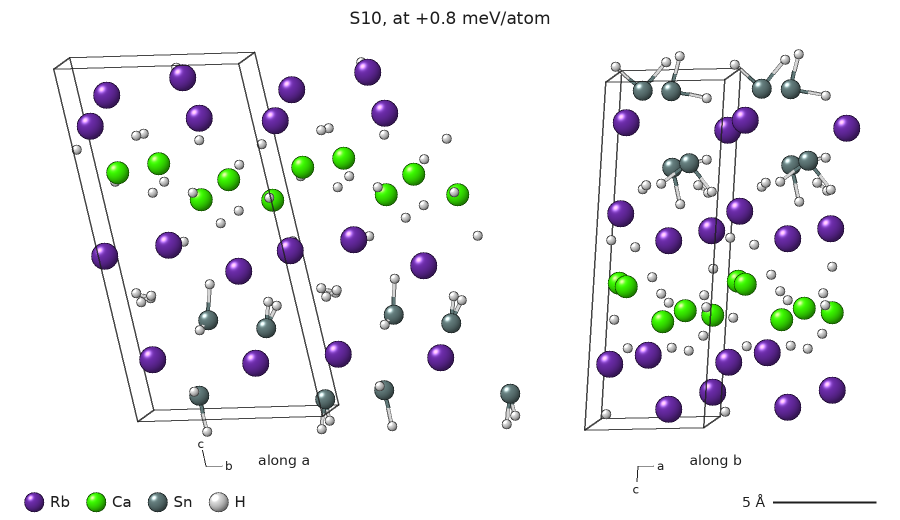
S10, at +0.8 meV/atom, seen along a (left) and along b (right), with its conventional cell outlined. The bonds of Rb and Ca are left out.

S11, with 45 atoms in the cell that was calculated:
P1; a 5.927, b 9.168, c 17.547, α 78.2, β 89.4, γ 72.1
Rb 0.947 0.152 0.817
Rb 0.238 0.649 0.033
Rb 0.927 0.246 0.071
Rb 0.508 0.059 0.176
Rb 0.749 0.631 0.170
Rb 0.756 0.618 0.864
Rb 0.328 0.353 0.509
Rb 0.995 0.042 0.529
Rb 0.727 0.651 0.606
Ca 0.592 0.937 0.404
Ca 0.954 0.205 0.293
Ca 0.347 0.398 0.282
Ca 0.110 0.778 0.325
Ca 0.706 0.546 0.399
Sn 0.429 0.302 0.941
Sn 0.593 0.960 0.967
Sn 0.337 0.464 0.727
Sn 0.176 0.795 0.732
H 0.039 0.244 0.639
H 0.131 0.309 0.920
H 0.400 0.762 0.422
H 0.402 0.922 0.045
H 0.471 0.808 0.726
H 0.586 0.084 0.644
H 0.048 0.444 0.746
H 0.366 0.311 0.042
H 0.774 0.565 0.026
H 0.336 0.145 0.332
H 0.132 0.330 0.196
H 0.821 0.939 0.040
H 0.667 0.296 0.375
H 0.133 0.171 0.658
H 0.980 0.441 0.323
H 0.646 0.322 0.206
H 0.230 0.655 0.215
H 0.809 0.391 0.519
H 0.578 0.154 0.661
H 0.350 0.544 0.367
H 0.704 0.792 0.303
H 0.249 0.525 0.623
H 0.060 0.004 0.228
H 0.521 0.998 0.520
H 0.899 0.700 0.442
H 0.927 0.990 0.376
H 0.195 0.767 0.837
Rb has 6 to 10 H at 2.70–3.52 Å (uncounted ones from 3.24); Ca has 6 or 7 H at 2.16–2.52 Å; Sn has 2 H at 1.79–1.83 Å; H–H contacts of 0.75 Å.
Volume 19.70 Å³/atom. Energy +0.8 meV/atom.
By those neighbours, the Rb polyhedra share corners, edges and faces with one another and form sheets; the Ca polyhedra share corners, edges and faces with one another and form sheets; no two Sn share an anion. All the bonds between cations and anions together form a three-dimensional network.

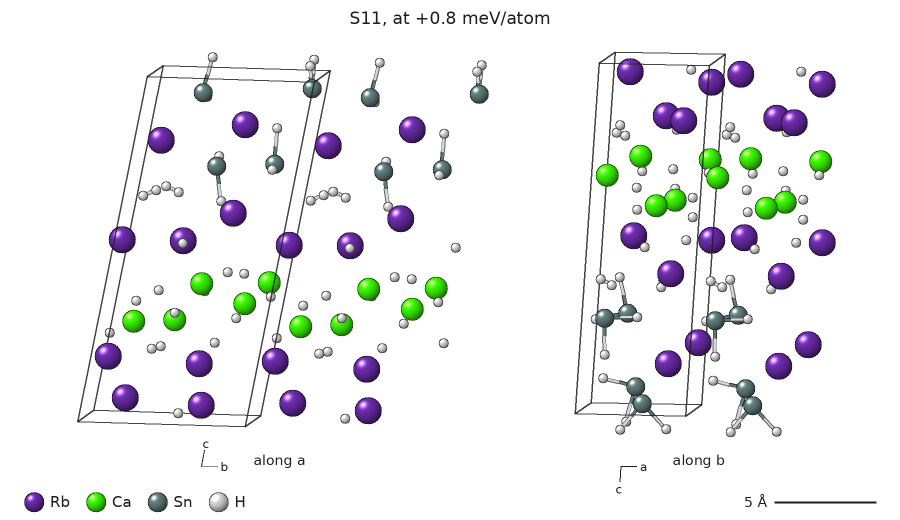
S11, at +0.8 meV/atom, seen along a (left) and along b (right), with its conventional cell outlined. The bonds of Rb and Ca are left out.

S12, with 45 atoms in the cell that was calculated:
P1; a 5.953, b 9.200, c 17.359, α 78.9, β 89.9, γ 72.1
Rb 0.359 0.322 0.522
Rb 0.200 0.647 0.036
Rb 0.894 0.243 0.071
Rb 0.479 0.057 0.175
Rb 0.717 0.624 0.174
Rb 0.719 0.607 0.868
Rb 0.912 0.160 0.814
Rb 0.083 0.920 0.537
Rb 0.717 0.655 0.610
Ca 0.593 0.963 0.402
Ca 0.926 0.199 0.295
Ca 0.319 0.388 0.285
Ca 0.113 0.779 0.325
Ca 0.706 0.567 0.406
Sn 0.393 0.296 0.940
Sn 0.549 0.954 0.966
Sn 0.327 0.474 0.721
Sn 0.145 0.774 0.765
H 0.005 0.204 0.627
H 0.093 0.309 0.918
H 0.536 0.986 0.527
H 0.781 0.937 0.038
H 0.340 0.845 0.701
H 0.520 0.032 0.731
H 0.056 0.429 0.738
H 0.332 0.310 0.040
H 0.737 0.561 0.028
H 0.309 0.132 0.322
H 0.095 0.333 0.197
H 0.363 0.922 0.046
H 0.617 0.235 0.377
H 0.098 0.134 0.650
H 0.954 0.425 0.333
H 0.616 0.321 0.208
H 0.201 0.646 0.218
H 0.792 0.411 0.523
H 0.482 0.118 0.730
H 0.367 0.539 0.368
H 0.704 0.793 0.306
H 0.232 0.557 0.618
H 0.026 0.002 0.224
H 0.402 0.780 0.424
H 0.902 0.719 0.446
H 0.946 0.982 0.378
H 0.908 0.852 0.690
Rb has 2 to 10 H at 2.71–3.35 Å (uncounted ones from 3.32); Ca has 6 or 7 H at 2.18–2.50 Å; Sn has 2 H at 1.79–1.83 Å; H–H contacts of 0.75 Å.
Volume 19.69 Å³/atom. Energy +0.9 meV/atom.
By those neighbours, the Rb polyhedra share corners, edges and faces with one another and form sheets; the Ca polyhedra share corners, edges and faces with one another and form sheets; no two Sn share an anion. All the bonds between cations and anions together form a three-dimensional network.

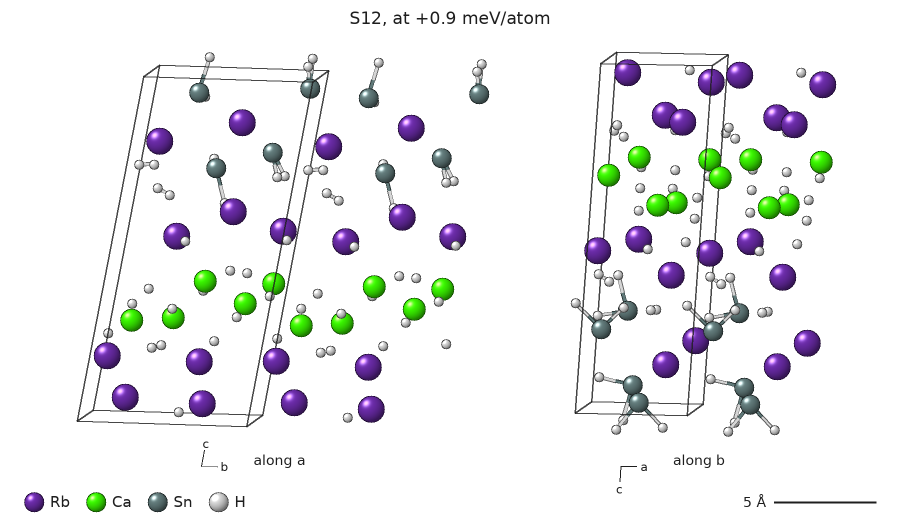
S12, at +0.9 meV/atom, seen along a (left) and along b (right), with its conventional cell outlined. The bonds of Rb and Ca are left out.

S13, with 45 atoms in the cell that was calculated:
P1; a 5.955, b 9.204, c 17.334, α 79.2, β 89.9, γ 72.0
Rb 0.349 0.329 0.522
Rb 0.191 0.649 0.037
Rb 0.887 0.243 0.073
Rb 0.472 0.060 0.177
Rb 0.708 0.626 0.176
Rb 0.710 0.607 0.870
Rb 0.903 0.164 0.813
Rb 0.075 0.925 0.540
Rb 0.708 0.661 0.613
Ca 0.584 0.968 0.404
Ca 0.918 0.202 0.297
Ca 0.311 0.392 0.287
Ca 0.104 0.783 0.327
Ca 0.697 0.572 0.408
Sn 0.387 0.295 0.941
Sn 0.538 0.954 0.969
Sn 0.318 0.479 0.722
Sn 0.135 0.777 0.769
H 0.004 0.208 0.629
H 0.086 0.310 0.919
H 0.527 0.992 0.529
H 0.768 0.936 0.042
H 0.334 0.848 0.706
H 0.490 0.035 0.748
H 0.048 0.433 0.738
H 0.325 0.312 0.041
H 0.728 0.561 0.030
H 0.300 0.136 0.324
H 0.087 0.335 0.199
H 0.349 0.925 0.048
H 0.608 0.239 0.379
H 0.099 0.138 0.652
H 0.946 0.429 0.335
H 0.609 0.323 0.209
H 0.192 0.649 0.220
H 0.785 0.416 0.525
H 0.459 0.122 0.743
H 0.360 0.544 0.369
H 0.695 0.796 0.308
H 0.222 0.564 0.619
H 0.018 0.004 0.226
H 0.393 0.784 0.426
H 0.894 0.724 0.448
H 0.938 0.986 0.380
H 0.900 0.860 0.694
Rb has 2 to 10 H at 2.71–3.33 Å (uncounted ones from 3.34); Ca has 6 or 7 H at 2.18–2.50 Å; Sn has 2 H at 1.79–1.83 Å; H–H contacts of 0.75 Å.
Volume 19.68 Å³/atom. Energy +0.9 meV/atom.
By those neighbours, the Rb polyhedra share corners, edges and faces with one another and form sheets; the Ca polyhedra share corners, edges and faces with one another and form sheets; no two Sn share an anion. All the bonds between cations and anions together form a three-dimensional network.

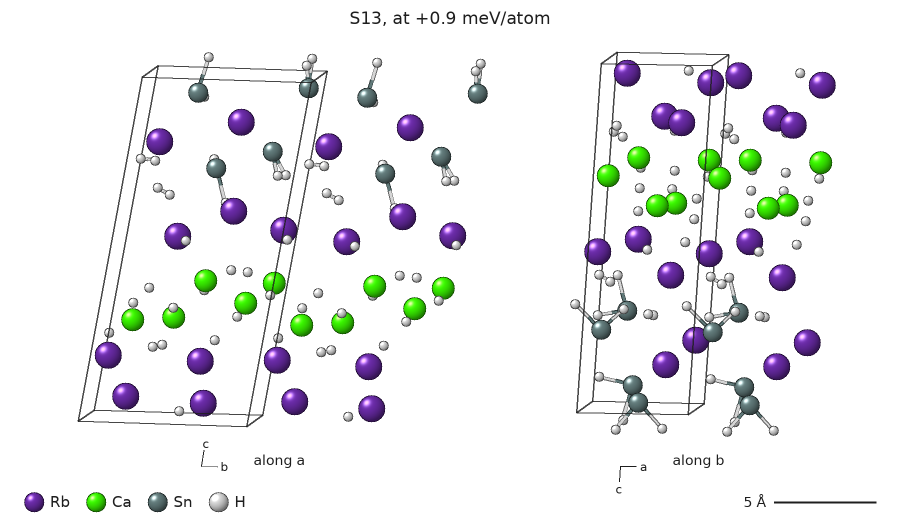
S13, at +0.9 meV/atom, seen along a (left) and along b (right), with its conventional cell outlined. The bonds of Rb and Ca are left out.

S14, with 45 atoms in the cell that was calculated:
P1; a 6.724, b 9.907, c 13.489, α 102.6, β 92.1, γ 98.2
Rb 0.042 0.151 0.841
Rb 0.885 0.372 0.152
Rb 0.229 0.523 0.718
Rb 0.054 0.151 0.491
Rb 0.515 0.062 0.994
Rb 0.581 0.385 0.426
Rb 0.418 0.508 0.136
Rb 0.460 0.934 0.572
Rb 0.936 0.792 0.062
Ca 0.681 0.056 0.253
Ca 0.799 0.773 0.348
Ca 0.311 0.859 0.298
Ca 0.193 0.158 0.215
Ca 0.150 0.566 0.394
Sn 0.954 0.782 0.630
Sn 0.665 0.300 0.688
Sn 0.658 0.813 0.781
Sn 0.706 0.443 0.900
H 0.091 0.662 0.224
H 0.242 0.396 0.278
H 0.337 0.958 0.157
H 0.922 0.232 0.321
H 0.211 0.446 0.510
H 0.610 0.452 0.648
H 0.207 0.229 0.052
H 0.746 0.287 0.940
H 0.869 0.067 0.121
H 0.772 0.783 0.530
H 0.051 0.965 0.640
H 0.406 0.712 0.988
H 0.398 0.236 0.688
H 0.537 0.226 0.199
H 0.374 0.102 0.348
H 0.977 0.488 0.898
H 0.241 0.830 0.866
H 0.834 0.891 0.888
H 0.829 0.553 0.343
H 0.647 0.962 0.394
H 0.453 0.692 0.369
H 0.618 0.990 0.779
H 0.393 0.759 0.038
H 0.136 0.847 0.873
H 0.609 0.802 0.211
H 0.995 0.950 0.280
H 0.122 0.809 0.423
Rb has 5 to 10 H at 2.64–3.28 Å (uncounted ones from 3.25); Ca has 5 to 8 H at 2.21–2.63 Å (uncounted ones from 2.71); Sn has 2 H at 1.78–1.82 Å; H–H contacts of 0.75 Å.
Volume 19.24 Å³/atom. Energy +0.9 meV/atom.
By those neighbours, the Rb polyhedra share corners, edges and faces with one another and form a three-dimensional network; the Ca polyhedra share corners, edges and faces with one another and form sheets; no two Sn share an anion. All the bonds between cations and anions together form a three-dimensional network.

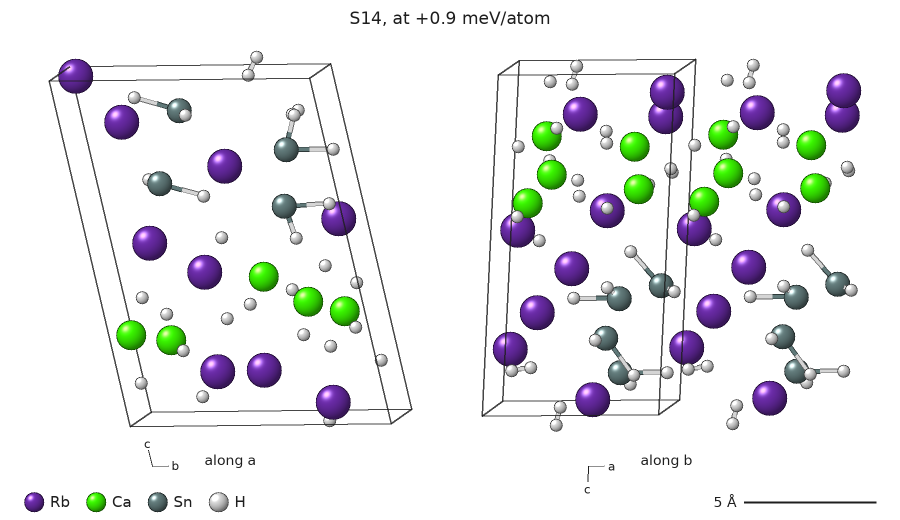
S14, at +0.9 meV/atom, seen along a (left) and along b (right), with its conventional cell outlined. The bonds of Rb and Ca are left out.

S15, with 45 atoms in the cell that was calculated:
P1; a 6.626, b 10.072, c 13.678, α 103.6, β 95.7, γ 98.1
Rb 0.017 0.187 0.855
Rb 0.832 0.367 0.153
Rb 0.255 0.544 0.708
Rb 0.059 0.169 0.496
Rb 0.435 0.043 0.993
Rb 0.576 0.395 0.427
Rb 0.375 0.513 0.137
Rb 0.469 0.941 0.581
Rb 0.883 0.793 0.068
Ca 0.650 0.060 0.257
Ca 0.776 0.783 0.353
Ca 0.284 0.870 0.305
Ca 0.159 0.164 0.218
Ca 0.138 0.578 0.390
Sn 0.967 0.808 0.643
Sn 0.647 0.320 0.686
Sn 0.700 0.832 0.800
Sn 0.639 0.435 0.901
H 0.060 0.667 0.229
H 0.218 0.403 0.277
H 0.291 0.959 0.162
H 0.902 0.238 0.324
H 0.213 0.466 0.507
H 0.696 0.485 0.658
H 0.610 0.266 0.927
H 0.153 0.237 0.062
H 0.820 0.065 0.125
H 0.767 0.777 0.537
H 0.026 0.990 0.644
H 0.404 0.722 0.994
H 0.364 0.427 0.886
H 0.500 0.223 0.202
H 0.357 0.112 0.350
H 0.919 0.313 0.698
H 0.022 0.632 0.878
H 0.917 0.916 0.895
H 0.803 0.561 0.342
H 0.631 0.972 0.401
H 0.437 0.705 0.372
H 0.633 0.999 0.797
H 0.398 0.763 0.047
H 0.092 0.698 0.878
H 0.569 0.808 0.217
H 0.965 0.955 0.287
H 0.111 0.818 0.429
Rb has 5 to 10 H at 2.65–3.23 Å (uncounted ones from 3.20); Ca has 6 to 8 H at 2.21–2.73 Å; Sn has 2 H at 1.78–1.82 Å; H–H contacts of 0.75 Å.
Volume 19.33 Å³/atom. Energy +1.0 meV/atom.
By those neighbours, the Rb polyhedra share corners, edges and faces with one another and form a three-dimensional network; the Ca polyhedra share corners, edges and faces with one another and form sheets; no two Sn share an anion. All the bonds between cations and anions together form a three-dimensional network.

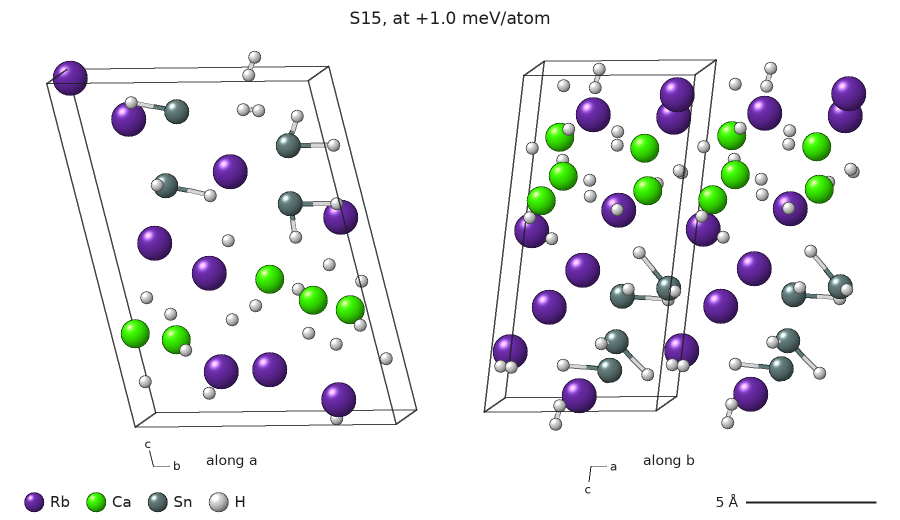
S15, at +1.0 meV/atom, seen along a (left) and along b (right), with its conventional cell outlined. The bonds of Rb and Ca are left out.

S16, with 45 atoms in the cell that was calculated:
P1; a 6.032, b 9.116, c 17.276, α 82.1, β 89.8, γ 72.1
Rb 0.503 0.064 0.758
Rb 0.264 0.629 0.016
Rb 0.950 0.208 0.061
Rb 0.520 0.044 0.166
Rb 0.775 0.610 0.156
Rb 0.783 0.531 0.852
Rb 0.341 0.353 0.494
Rb 0.087 0.938 0.525
Rb 0.721 0.660 0.595
Ca 0.604 0.955 0.394
Ca 0.968 0.208 0.285
Ca 0.361 0.399 0.269
Ca 0.116 0.782 0.313
Ca 0.710 0.561 0.386
Sn 0.443 0.257 0.932
Sn 0.644 0.915 0.962
Sn 0.325 0.491 0.699
Sn 0.126 0.799 0.743
H 0.961 0.230 0.608
H 0.165 0.236 0.912
H 0.555 0.001 0.518
H 0.449 0.882 0.037
H 0.323 0.868 0.679
H 0.935 0.185 0.807
H 0.055 0.449 0.710
H 0.375 0.285 0.031
H 0.786 0.522 0.013
H 0.337 0.161 0.332
H 0.153 0.313 0.187
H 0.851 0.911 0.038
H 0.672 0.317 0.358
H 0.017 0.160 0.638
H 0.993 0.455 0.310
H 0.667 0.304 0.196
H 0.249 0.647 0.202
H 0.802 0.424 0.504
H 0.901 0.234 0.768
H 0.357 0.555 0.357
H 0.717 0.798 0.293
H 0.234 0.587 0.599
H 0.087 0.995 0.220
H 0.403 0.787 0.411
H 0.902 0.725 0.433
H 0.935 0.001 0.366
H 0.314 0.779 0.826
Rb has 6 to 9 H at 2.71–3.43 Å (uncounted ones from 3.34); Ca has 6 or 7 H at 2.16–2.52 Å; Sn has 2 H at 1.78–1.83 Å; H–H contacts of 0.75 Å.
Volume 19.88 Å³/atom. Energy +1.0 meV/atom.
By those neighbours, the Rb polyhedra share corners, edges and faces with one another and form sheets; the Ca polyhedra share corners, edges and faces with one another and form sheets; no two Sn share an anion. All the bonds between cations and anions together form a three-dimensional network.

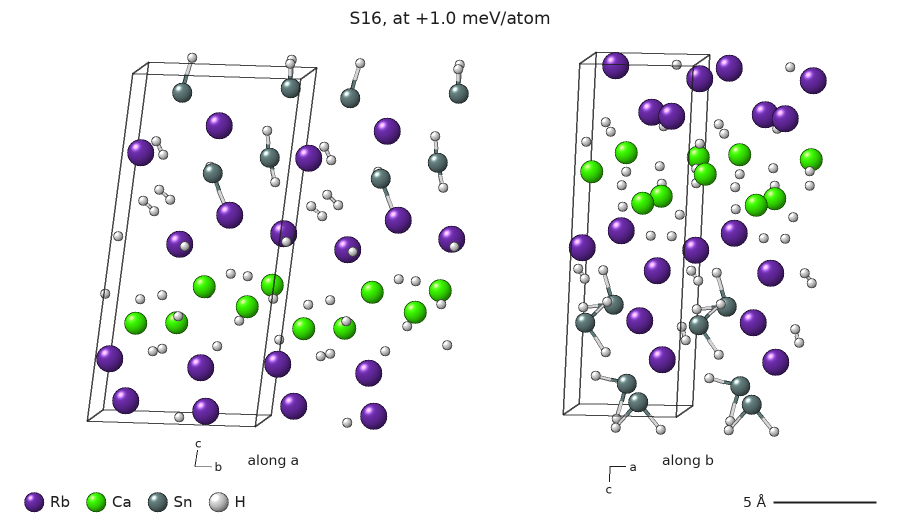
S16, at +1.0 meV/atom, seen along a (left) and along b (right), with its conventional cell outlined. The bonds of Rb and Ca are left out.

S17, with 45 atoms in the cell that was calculated:
P1; a 5.944, b 9.249, c 17.463, α 101.1, β 90.6, γ 107.9
Rb 0.300 0.679 0.521
Rb 0.147 0.327 0.024
Rb 0.817 0.736 0.071
Rb 0.416 0.935 0.182
Rb 0.669 0.359 0.175
Rb 0.648 0.379 0.867
Rb 0.899 0.848 0.825
Rb 0.975 0.061 0.540
Rb 0.619 0.347 0.609
Ca 0.478 0.046 0.403
Ca 0.896 0.799 0.292
Ca 0.287 0.578 0.282
Ca 0.033 0.191 0.326
Ca 0.711 0.431 0.409
Sn 0.267 0.697 0.941
Sn 0.524 0.031 0.980
Sn 0.190 0.534 0.722
Sn 0.068 0.231 0.763
H 0.757 0.797 0.636
H 0.538 0.657 0.919
H 0.440 0.013 0.527
H 0.349 0.073 0.059
H 0.806 0.161 0.697
H 0.511 0.979 0.768
H 0.501 0.571 0.743
H 0.314 0.685 0.042
H 0.663 0.419 0.027
H 0.795 0.972 0.377
H 0.566 0.680 0.208
H 0.344 0.087 0.916
H 0.232 0.782 0.366
H 0.733 0.868 0.658
H 0.643 0.583 0.334
H 0.047 0.647 0.206
H 0.183 0.327 0.222
H 0.766 0.602 0.521
H 0.437 0.897 0.765
H 0.080 0.456 0.370
H 0.658 0.210 0.310
H 0.213 0.455 0.620
H 0.890 0.977 0.216
H 0.814 0.249 0.456
H 0.349 0.264 0.429
H 0.207 0.011 0.313
H 0.233 0.149 0.692
Rb has 3 to 9 H at 2.69–3.47 Å (uncounted ones from 3.31); Ca has 6 or 7 H at 2.14–2.46 Å; Sn has 2 H at 1.79–1.82 Å; H–H contacts of 0.75 Å.
Volume 19.87 Å³/atom. Energy +1.0 meV/atom.
By those neighbours, the Rb polyhedra share corners, edges and faces with one another and form sheets; the Ca polyhedra share corners, edges and faces with one another and form sheets; no two Sn share an anion. All the bonds between cations and anions together form a three-dimensional network.

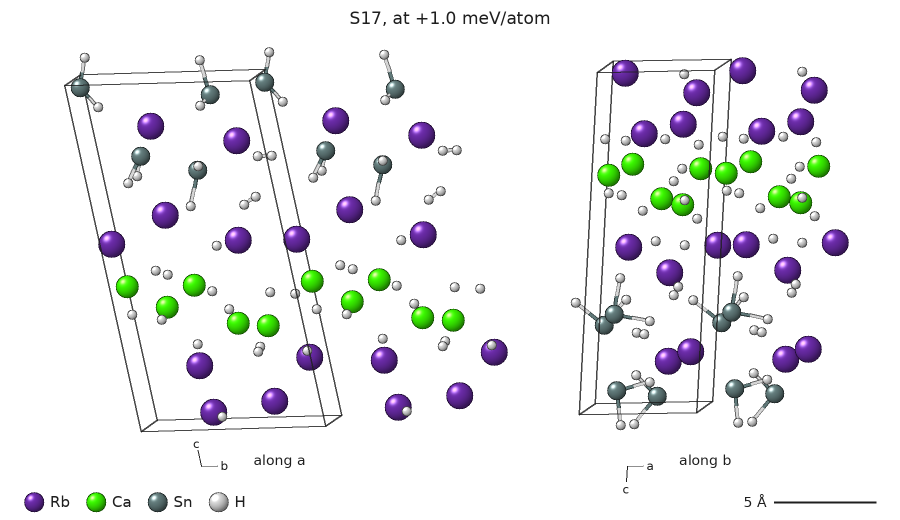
S17, at +1.0 meV/atom, seen along a (left) and along b (right), with its conventional cell outlined. The bonds of Rb and Ca are left out.

S18, with 45 atoms in the cell that was calculated:
P1; a 5.936, b 9.219, c 17.526, α 77.8, β 89.6, γ 71.9
Rb 0.373 0.312 0.529
Rb 0.195 0.645 0.045
Rb 0.899 0.252 0.076
Rb 0.489 0.063 0.183
Rb 0.718 0.627 0.180
Rb 0.726 0.621 0.873
Rb 0.935 0.146 0.831
Rb 0.088 0.916 0.540
Rb 0.727 0.640 0.616
Ca 0.600 0.960 0.407
Ca 0.933 0.200 0.299
Ca 0.325 0.390 0.291
Ca 0.120 0.779 0.330
Ca 0.714 0.564 0.411
Sn 0.358 0.306 0.942
Sn 0.487 0.965 0.989
Sn 0.328 0.459 0.734
Sn 0.157 0.770 0.764
H 0.440 0.128 0.700
H 0.649 0.324 0.931
H 0.543 0.978 0.530
H 0.738 0.930 0.056
H 0.343 0.833 0.693
H 0.895 0.116 0.659
H 0.045 0.427 0.743
H 0.378 0.311 0.044
H 0.745 0.572 0.032
H 0.316 0.133 0.327
H 0.102 0.338 0.201
H 0.672 0.924 0.911
H 0.625 0.232 0.382
H 0.449 0.054 0.687
H 0.957 0.425 0.337
H 0.621 0.324 0.213
H 0.207 0.649 0.223
H 0.810 0.404 0.526
H 0.884 0.195 0.634
H 0.374 0.537 0.373
H 0.710 0.793 0.310
H 0.260 0.536 0.628
H 0.035 0.006 0.228
H 0.408 0.777 0.427
H 0.910 0.716 0.450
H 0.952 0.980 0.381
H 0.909 0.839 0.694
Rb has 3 to 10 H at 2.72–3.40 Å (uncounted ones from 3.38); Ca has 6 or 7 H at 2.18–2.51 Å; Sn has 2 H at 1.78–1.84 Å; H–H contacts of 0.75 Å.
Volume 19.76 Å³/atom. Energy +1.0 meV/atom.
By those neighbours, the Rb polyhedra share corners, edges and faces with one another and form sheets; the Ca polyhedra share corners, edges and faces with one another and form sheets; no two Sn share an anion. All the bonds between cations and anions together form a three-dimensional network.

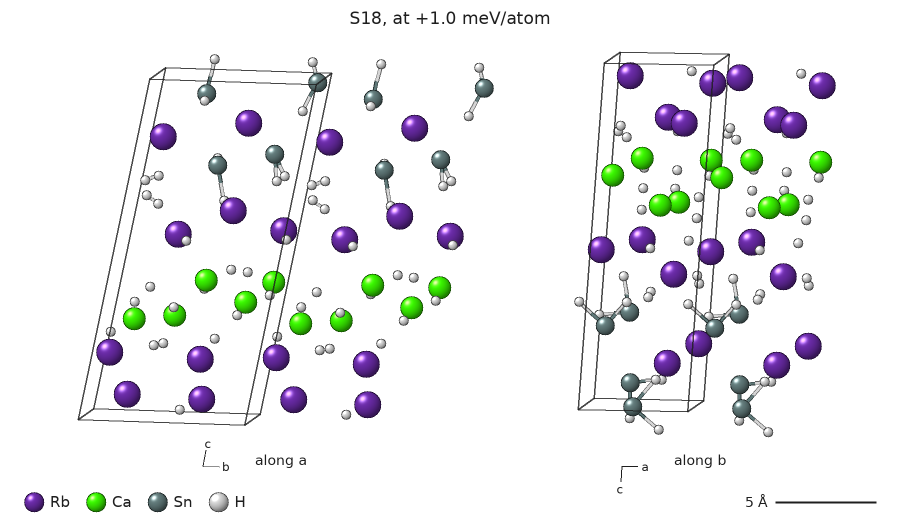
S18, at +1.0 meV/atom, seen along a (left) and along b (right), with its conventional cell outlined. The bonds of Rb and Ca are left out.

S19, with 45 atoms in the cell that was calculated:
P1; a 5.942, b 9.184, c 17.392, α 78.7, β 89.7, γ 72.5
Rb 0.358 0.319 0.528
Rb 0.200 0.638 0.039
Rb 0.897 0.244 0.075
Rb 0.479 0.057 0.184
Rb 0.724 0.622 0.179
Rb 0.733 0.610 0.872
Rb 0.928 0.139 0.827
Rb 0.081 0.923 0.541
Rb 0.726 0.642 0.620
Ca 0.594 0.961 0.408
Ca 0.928 0.199 0.300
Ca 0.322 0.388 0.292
Ca 0.114 0.778 0.331
Ca 0.705 0.566 0.412
Sn 0.412 0.288 0.943
Sn 0.505 0.951 0.987
Sn 0.337 0.460 0.730
Sn 0.185 0.778 0.753
H 0.996 0.212 0.630
H 0.104 0.318 0.922
H 0.543 0.978 0.534
H 0.735 0.927 0.060
H 0.167 0.726 0.857
H 0.550 0.132 0.689
H 0.059 0.424 0.746
H 0.354 0.298 0.045
H 0.756 0.560 0.032
H 0.309 0.132 0.330
H 0.100 0.332 0.203
H 0.721 0.903 0.917
H 0.620 0.234 0.384
H 0.082 0.140 0.655
H 0.953 0.426 0.338
H 0.618 0.319 0.214
H 0.210 0.646 0.225
H 0.792 0.409 0.528
H 0.580 0.056 0.676
H 0.364 0.537 0.376
H 0.705 0.792 0.312
H 0.246 0.545 0.626
H 0.029 0.002 0.230
H 0.400 0.779 0.429
H 0.902 0.719 0.452
H 0.947 0.981 0.383
H 0.878 0.805 0.736
Rb has 6 to 10 H at 2.72–3.53 Å (uncounted ones from 3.30); Ca has 6 or 7 H at 2.19–2.51 Å; Sn has 2 H at 1.78–1.84 Å; H–H contacts of 0.75 Å.
Volume 19.70 Å³/atom. Energy +1.1 meV/atom.

S20, with 45 atoms in the cell that was calculated:
P1; a 6.688, b 10.028, c 13.737, α 105.3, β 98.8, γ 98.3
Rb 0.020 0.224 0.883
Rb 0.845 0.371 0.163
Rb 0.235 0.591 0.745
Rb 0.089 0.201 0.514
Rb 0.416 0.033 0.998
Rb 0.645 0.411 0.447
Rb 0.403 0.520 0.171
Rb 0.532 0.964 0.598
Rb 0.889 0.788 0.078
Ca 0.670 0.068 0.266
Ca 0.808 0.804 0.369
Ca 0.310 0.886 0.320
Ca 0.177 0.173 0.233
Ca 0.163 0.600 0.408
Sn 0.037 0.873 0.670
Sn 0.692 0.360 0.709
Sn 0.783 0.826 0.818
Sn 0.572 0.417 0.907
H 0.302 0.965 0.175
H 0.257 0.416 0.311
H 0.824 0.065 0.132
H 0.927 0.249 0.332
H 0.517 0.671 0.547
H 0.459 0.232 0.652
H 0.590 0.242 0.916
H 0.831 0.477 0.980
H 0.159 0.249 0.085
H 0.836 0.800 0.556
H 0.979 0.045 0.677
H 0.331 0.757 0.055
H 0.585 0.817 0.229
H 0.516 0.232 0.214
H 0.389 0.131 0.367
H 0.576 0.490 0.669
H 0.110 0.505 0.535
H 0.968 0.959 0.919
H 0.822 0.578 0.348
H 0.672 0.997 0.416
H 0.468 0.728 0.389
H 0.917 0.696 0.849
H 0.313 0.699 0.005
H 0.440 0.632 0.569
H 0.085 0.674 0.244
H 0.989 0.966 0.299
H 0.149 0.841 0.444
Rb has 4 to 10 H at 2.67–3.35 Å (uncounted ones from 3.23); Ca has 7 or 8 H at 2.20–2.70 Å (uncounted ones from 2.68); Sn has 2 H at 1.77–1.81 Å; H–H contacts of 0.75 Å.
Volume 19.15 Å³/atom. Energy +1.1 meV/atom.

S186, with 45 atoms in the cell that was calculated:
P1; a 5.958, b 9.053, c 18.103, α 77.2, β 80.9, γ 71.8
Rb 0.658 0.138 0.520
Rb 0.794 0.331 0.057
Rb 0.012 0.852 0.059
Rb 0.540 0.702 0.179
Rb 0.316 0.133 0.188
Rb 0.311 0.516 0.852
Rb 0.046 0.052 0.830
Rb 0.971 0.459 0.520
Rb 0.283 0.751 0.604
Ca 0.414 0.622 0.400
Ca 0.092 0.475 0.286
Ca 0.699 0.286 0.288
Ca 0.900 0.865 0.328
Ca 0.299 0.019 0.404
Sn 0.602 0.772 0.947
Sn 0.458 0.087 0.987
Sn 0.668 0.830 0.728
Sn 0.867 0.491 0.739
H 0.985 0.149 0.639
H 0.904 0.764 0.910
H 0.477 0.479 0.515
H 0.154 0.121 0.968
H 0.634 0.479 0.691
H 0.413 0.281 0.658
H 0.950 0.850 0.740
H 0.730 0.657 0.036
H 0.218 0.492 0.084
H 0.707 0.519 0.319
H 0.928 0.407 0.195
H 0.261 0.514 0.043
H 0.381 0.369 0.372
H 0.892 0.203 0.662
H 0.058 0.217 0.332
H 0.424 0.409 0.207
H 0.824 0.079 0.222
H 0.189 0.096 0.516
H 0.452 0.195 0.675
H 0.643 0.073 0.369
H 0.310 0.868 0.307
H 0.741 0.862 0.625
H 0.993 0.732 0.222
H 0.602 0.789 0.421
H 0.099 0.836 0.442
H 0.069 0.620 0.371
H 0.060 0.501 0.654
Rb has 4 to 8 H at 2.69–3.53 Å (uncounted ones from 3.32); Ca has 6 or 7 H at 2.15–2.52 Å; Sn has 1 or 2 H at 1.78–1.85 Å; H–H contacts of 0.75 Å.
Volume 20.01 Å³/atom. Energy +4.4 meV/atom.
By those neighbours, the Rb polyhedra share corners, edges and faces with one another and form sheets; the Ca polyhedra share corners, edges and faces with one another and form sheets; no two Sn share an anion. All the bonds between cations and anions together form a three-dimensional network.

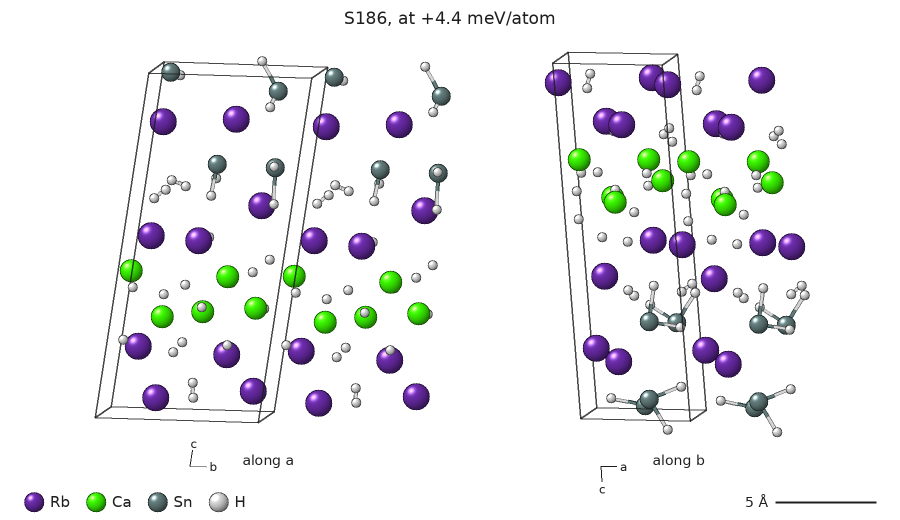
S186, at +4.4 meV/atom, seen along a (left) and along b (right), with its conventional cell outlined. The bonds of Rb and Ca are left out.

S314, with 45 atoms in the cell that was calculated:
P1; a 6.028, b 9.030, c 18.048, α 98.0, β 99.3, γ 109.3
Rb 0.816 0.141 0.484
Rb 0.110 0.298 0.949
Rb 0.893 0.794 0.941
Rb 0.294 0.719 0.824
Rb 0.476 0.142 0.816
Rb 0.836 0.507 0.148
Rb 0.101 0.038 0.168
Rb 0.494 0.459 0.476
Rb 0.101 0.755 0.397
Ca 0.184 0.647 0.600
Ca 0.636 0.477 0.711
Ca 0.034 0.296 0.722
Ca 0.767 0.879 0.680
Ca 0.302 0.045 0.600
Sn 0.443 0.749 0.053
Sn 0.545 0.072 0.017
Sn 0.592 0.824 0.275
Sn 0.383 0.480 0.262
H 0.404 0.145 0.363
H 0.189 0.750 0.093
H 0.004 0.483 0.487
H 0.664 0.016 0.935
H 0.647 0.481 0.324
H 0.740 0.257 0.248
H 0.302 0.843 0.258
H 0.226 0.634 0.963
H 0.689 0.429 0.957
H 0.998 0.520 0.680
H 0.880 0.423 0.807
H 0.721 0.449 0.920
H 0.264 0.320 0.627
H 0.477 0.199 0.341
H 0.655 0.221 0.661
H 0.397 0.433 0.796
H 0.906 0.098 0.790
H 0.280 0.098 0.482
H 0.721 0.205 0.210
H 0.081 0.075 0.676
H 0.385 0.876 0.696
H 0.610 0.861 0.378
H 0.809 0.739 0.775
H 0.971 0.808 0.576
H 0.473 0.861 0.562
H 0.542 0.623 0.629
H 0.229 0.483 0.338
Rb has 5 to 10 H at 2.73–3.53 Å (uncounted ones from 3.33); Ca has 5 to 7 H at 2.13–2.53 Å (uncounted ones from 2.56); Sn has 1 or 2 H at 1.79–1.83 Å; H–H contacts of 0.75 Å.
Volume 19.89 Å³/atom. Energy +6.5 meV/atom.
By those neighbours, the Rb polyhedra share corners, edges and faces with one another and form sheets; the Ca polyhedra share corners, edges and faces with one another and form sheets; no two Sn share an anion. All the bonds between cations and anions together form a three-dimensional network.

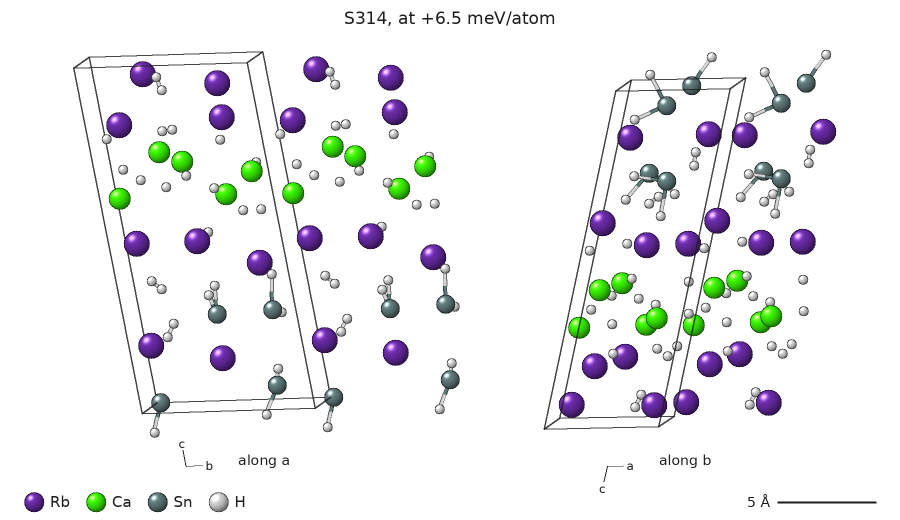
S314, at +6.5 meV/atom, seen along a (left) and along b (right), with its conventional cell outlined. The bonds of Rb and Ca are left out.

The lowest state's formation energy from the elements is -0.259 eV per atom. It lies at +60.3 meV/atom against the lowest mixture of the competing phases that were tried. At 0 K in this potential, Rb9Ca5Sn4H27 is unstable against decomposition into CaH2, Rb2CaH4, H2 and RbSnH. In this potential, at 100, 200, 300, 450, 600 and 750 K Rb9Ca5Sn4H27 is unstable, and would split into RbCaH3, RbSn and H2 gas; at 900 K it is unstable, and would split into Ca5Sn3H, Rb, RbSn and H2 gas.
